# Local structure and the atoms' vibrations: CaAlSClO, polymorph S2

The nominal charges in CaAlSClO are Ca +2, Al +3, S -2, Cl -1 and O -2.

The phonons here are calculated in the learned interatomic potential that was used for the structure search.

Total scattering and X-ray absorption fine structure see distances between atoms, blurred by vibration. Neighbours tend to move together, so the blur is less than their separate motions would give. For two atoms joined by the unit vector d, the mean square relative displacement is σ² = d·U₁·d + d·U₂·d − 2⟨(d·u₁)(d·u₂)⟩, where U is an atom's own mean square displacement and the last term is summed over all the phonons with their phases.

## Polymorph S2

The phonons are the learned potential's, from a supercell of 2160 atoms and a mesh of 10×6×4 wave vectors. Distances are those of its static structure, with no thermal expansion.

### Near contacts

Each row is a set of contacts that symmetry makes equal, in the first shell of its two elements. Two elements are listed if their shortest distance is within 1.25 times the larger of their nearest-neighbour distances. A shell ends at the widest gap in their distances that begins within 1.35 times the shortest. σ² is in Å². The last column is the share of the two atoms' separate motion at 300 K that their moving together removes.

| Pair | Length (Å) | In the primitive cell | σ² at 20 K | σ² at 100 K | σ² at 200 K | σ² at 300 K | σ² at 450 K | σ² at 600 K | Correlation |
| --- | --- | --- | --- | --- | --- | --- | --- | --- | --- |
| Al–O | 1.770 | 1 | 0.0023 | 0.0023 | 0.0024 | 0.0025 | 0.0029 | 0.0035 | 76% |
| Al–O | 1.775 | 1 | 0.0024 | 0.0024 | 0.0024 | 0.0026 | 0.0030 | 0.0036 | 75% |
| Al–O | 1.775 | 1 | 0.0023 | 0.0024 | 0.0024 | 0.0026 | 0.0030 | 0.0036 | 80% |
| Al–O | 1.777 | 1 | 0.0024 | 0.0024 | 0.0024 | 0.0026 | 0.0030 | 0.0036 | 79% |
| Al–O | 1.779 | 1 | 0.0024 | 0.0024 | 0.0025 | 0.0026 | 0.0031 | 0.0037 | 75% |
| Al–O | 1.783 | 1 | 0.0024 | 0.0024 | 0.0025 | 0.0027 | 0.0031 | 0.0037 | 75% |
| Al–O | 1.783 | 1 | 0.0024 | 0.0024 | 0.0025 | 0.0027 | 0.0031 | 0.0037 | 79% |
| Al–O | 1.788 | 1 | 0.0024 | 0.0024 | 0.0025 | 0.0027 | 0.0032 | 0.0038 | 75% |
| Al–O | 1.790 | 1 | 0.0025 | 0.0025 | 0.0025 | 0.0028 | 0.0032 | 0.0039 | 78% |
| Al–O | 1.795 | 1 | 0.0025 | 0.0025 | 0.0026 | 0.0028 | 0.0033 | 0.0039 | 75% |
| Al–O | 1.795 | 1 | 0.0025 | 0.0025 | 0.0026 | 0.0028 | 0.0033 | 0.0040 | 77% |
| Al–O | 1.795 | 1 | 0.0025 | 0.0025 | 0.0026 | 0.0028 | 0.0033 | 0.0040 | 76% |
| Al–O | 1.796 | 1 | 0.0025 | 0.0025 | 0.0026 | 0.0028 | 0.0033 | 0.0039 | 74% |
| Al–O | 1.799 | 1 | 0.0025 | 0.0025 | 0.0026 | 0.0028 | 0.0034 | 0.0040 | 75% |
| Al–O | 1.799 | 1 | 0.0025 | 0.0025 | 0.0026 | 0.0028 | 0.0033 | 0.0040 | 73% |
| Al–O | 1.800 | 1 | 0.0025 | 0.0025 | 0.0026 | 0.0029 | 0.0034 | 0.0041 | 76% |
| Al–O | 1.800 | 1 | 0.0025 | 0.0025 | 0.0026 | 0.0028 | 0.0034 | 0.0040 | 75% |
| Al–O | 1.802 | 1 | 0.0026 | 0.0026 | 0.0027 | 0.0029 | 0.0035 | 0.0042 | 80% |
| Al–O | 1.806 | 1 | 0.0026 | 0.0026 | 0.0027 | 0.0029 | 0.0034 | 0.0041 | 75% |
| Al–O | 1.807 | 1 | 0.0026 | 0.0026 | 0.0027 | 0.0029 | 0.0034 | 0.0041 | 74% |
| Al–O | 1.808 | 1 | 0.0026 | 0.0026 | 0.0027 | 0.0030 | 0.0036 | 0.0043 | 79% |
| Al–O | 1.812 | 1 | 0.0026 | 0.0026 | 0.0027 | 0.0030 | 0.0036 | 0.0043 | 75% |
| Al–O | 1.812 | 1 | 0.0026 | 0.0026 | 0.0027 | 0.0030 | 0.0036 | 0.0043 | 74% |
| Al–O | 1.812 | 1 | 0.0026 | 0.0026 | 0.0027 | 0.0029 | 0.0035 | 0.0042 | 72% |
| Al–O | 1.813 | 1 | 0.0026 | 0.0026 | 0.0027 | 0.0030 | 0.0036 | 0.0043 | 77% |
| Al–O | 1.813 | 1 | 0.0026 | 0.0026 | 0.0027 | 0.0030 | 0.0036 | 0.0043 | 74% |
| Al–O | 1.814 | 1 | 0.0026 | 0.0027 | 0.0028 | 0.0030 | 0.0037 | 0.0044 | 75% |
| Al–O | 1.814 | 1 | 0.0026 | 0.0026 | 0.0027 | 0.0030 | 0.0036 | 0.0043 | 74% |
| Al–O | 1.817 | 1 | 0.0026 | 0.0026 | 0.0028 | 0.0030 | 0.0036 | 0.0044 | 77% |
| Al–O | 1.818 | 1 | 0.0026 | 0.0026 | 0.0028 | 0.0030 | 0.0037 | 0.0044 | 77% |
| Al–O | 1.818 | 1 | 0.0027 | 0.0027 | 0.0028 | 0.0031 | 0.0038 | 0.0046 | 74% |
| Al–O | 1.822 | 1 | 0.0027 | 0.0027 | 0.0028 | 0.0031 | 0.0038 | 0.0045 | 77% |
| Al–O | 1.823 | 1 | 0.0027 | 0.0027 | 0.0028 | 0.0031 | 0.0037 | 0.0045 | 72% |
| Al–O | 1.825 | 1 | 0.0027 | 0.0027 | 0.0028 | 0.0031 | 0.0038 | 0.0046 | 77% |
| Al–O | 1.826 | 1 | 0.0027 | 0.0027 | 0.0028 | 0.0031 | 0.0037 | 0.0045 | 73% |
| Al–O | 1.826 | 1 | 0.0027 | 0.0027 | 0.0029 | 0.0031 | 0.0038 | 0.0046 | 76% |
| Al–S | 2.119 | 1 | 0.0020 | 0.0021 | 0.0022 | 0.0024 | 0.0030 | 0.0037 | 86% |
| Al–S | 2.120 | 1 | 0.0020 | 0.0021 | 0.0022 | 0.0024 | 0.0030 | 0.0037 | 87% |
| Al–S | 2.136 | 1 | 0.0021 | 0.0021 | 0.0022 | 0.0025 | 0.0031 | 0.0038 | 86% |
| Al–S | 2.147 | 1 | 0.0021 | 0.0022 | 0.0023 | 0.0026 | 0.0032 | 0.0040 | 85% |
| Al–S | 2.151 | 1 | 0.0022 | 0.0022 | 0.0023 | 0.0026 | 0.0033 | 0.0040 | 84% |
| Al–S | 2.157 | 1 | 0.0022 | 0.0022 | 0.0023 | 0.0027 | 0.0033 | 0.0041 | 84% |
| Al–S | 2.163 | 1 | 0.0022 | 0.0023 | 0.0024 | 0.0028 | 0.0035 | 0.0043 | 84% |
| Al–S | 2.169 | 1 | 0.0023 | 0.0023 | 0.0025 | 0.0028 | 0.0036 | 0.0044 | 85% |
| Al–S | 2.173 | 1 | 0.0023 | 0.0023 | 0.0025 | 0.0029 | 0.0036 | 0.0045 | 84% |
| Al–S | 2.173 | 1 | 0.0023 | 0.0023 | 0.0025 | 0.0028 | 0.0036 | 0.0045 | 84% |
| Al–S | 2.181 | 1 | 0.0023 | 0.0023 | 0.0025 | 0.0029 | 0.0037 | 0.0046 | 83% |
| Al–S | 2.189 | 1 | 0.0024 | 0.0024 | 0.0026 | 0.0030 | 0.0038 | 0.0048 | 82% |
| S–Cl | 3.333 | 1 | 0.0051 | 0.0072 | 0.0116 | 0.0166 | 0.0242 | 0.0320 | 43% |
| S–Cl | 3.349 | 1 | 0.0048 | 0.0060 | 0.0093 | 0.0131 | 0.0189 | 0.0250 | 47% |
| S–Cl | 3.402 | 1 | 0.0051 | 0.0065 | 0.0101 | 0.0142 | 0.0206 | 0.0272 | 47% |
| S–Cl | 3.403 | 1 | 0.0055 | 0.0077 | 0.0125 | 0.0178 | 0.0261 | 0.0345 | 46% |
| Ca–S | 2.607 | 1 | 0.0029 | 0.0030 | 0.0037 | 0.0047 | 0.0064 | 0.0083 | 78% |
| Ca–S | 2.633 | 1 | 0.0031 | 0.0032 | 0.0040 | 0.0052 | 0.0072 | 0.0093 | 80% |
| Ca–S | 2.695 | 1 | 0.0033 | 0.0035 | 0.0046 | 0.0061 | 0.0085 | 0.0111 | 70% |
| Ca–S | 2.706 | 1 | 0.0034 | 0.0037 | 0.0049 | 0.0065 | 0.0092 | 0.0119 | 71% |
| Ca–S | 2.714 | 1 | 0.0033 | 0.0037 | 0.0049 | 0.0065 | 0.0092 | 0.0119 | 64% |
| Ca–S | 2.717 | 1 | 0.0034 | 0.0036 | 0.0048 | 0.0063 | 0.0089 | 0.0115 | 65% |
| Ca–S | 2.722 | 1 | 0.0036 | 0.0039 | 0.0052 | 0.0070 | 0.0099 | 0.0129 | 73% |
| Ca–S | 2.740 | 1 | 0.0035 | 0.0038 | 0.0051 | 0.0068 | 0.0096 | 0.0126 | 62% |
| Ca–S | 2.743 | 1 | 0.0035 | 0.0038 | 0.0051 | 0.0068 | 0.0097 | 0.0126 | 69% |
| Ca–S | 2.756 | 1 | 0.0037 | 0.0040 | 0.0055 | 0.0073 | 0.0104 | 0.0135 | 66% |
| Ca–S | 2.760 | 1 | 0.0037 | 0.0041 | 0.0056 | 0.0075 | 0.0107 | 0.0139 | 65% |
| Ca–S | 2.765 | 1 | 0.0038 | 0.0041 | 0.0056 | 0.0076 | 0.0108 | 0.0140 | 68% |
| Ca–S | 2.766 | 1 | 0.0039 | 0.0043 | 0.0060 | 0.0082 | 0.0116 | 0.0152 | 72% |
| Ca–S | 2.769 | 1 | 0.0039 | 0.0044 | 0.0061 | 0.0083 | 0.0118 | 0.0155 | 71% |
| Ca–S | 2.771 | 1 | 0.0039 | 0.0043 | 0.0059 | 0.0079 | 0.0113 | 0.0147 | 69% |
| Ca–S | 2.780 | 1 | 0.0038 | 0.0042 | 0.0058 | 0.0078 | 0.0111 | 0.0145 | 62% |
| Ca–S | 2.803 | 1 | 0.0041 | 0.0046 | 0.0064 | 0.0088 | 0.0126 | 0.0165 | 61% |
| Ca–S | 2.806 | 1 | 0.0041 | 0.0046 | 0.0065 | 0.0088 | 0.0126 | 0.0166 | 62% |
| Ca–S | 2.811 | 1 | 0.0042 | 0.0047 | 0.0067 | 0.0092 | 0.0131 | 0.0172 | 61% |
| Ca–S | 2.829 | 1 | 0.0043 | 0.0049 | 0.0070 | 0.0097 | 0.0139 | 0.0182 | 60% |
| Ca–S | 2.832 | 1 | 0.0044 | 0.0050 | 0.0071 | 0.0098 | 0.0141 | 0.0185 | 63% |
| Ca–S | 2.832 | 1 | 0.0045 | 0.0051 | 0.0074 | 0.0102 | 0.0146 | 0.0192 | 65% |
| Ca–S | 2.835 | 1 | 0.0042 | 0.0048 | 0.0069 | 0.0095 | 0.0137 | 0.0180 | 61% |
| Ca–S | 2.836 | 1 | 0.0043 | 0.0049 | 0.0071 | 0.0098 | 0.0141 | 0.0185 | 62% |
| Ca–S | 2.860 | 1 | 0.0045 | 0.0053 | 0.0078 | 0.0108 | 0.0156 | 0.0206 | 57% |
| Ca–S | 2.863 | 1 | 0.0044 | 0.0053 | 0.0080 | 0.0110 | 0.0160 | 0.0210 | 51% |
| Ca–S | 2.872 | 1 | 0.0045 | 0.0053 | 0.0079 | 0.0109 | 0.0158 | 0.0207 | 54% |
| Ca–S | 2.891 | 1 | 0.0051 | 0.0062 | 0.0095 | 0.0133 | 0.0194 | 0.0255 | 59% |
| Ca–S | 2.894 | 1 | 0.0047 | 0.0057 | 0.0086 | 0.0121 | 0.0175 | 0.0230 | 51% |
| Ca–S | 2.896 | 1 | 0.0047 | 0.0058 | 0.0088 | 0.0123 | 0.0178 | 0.0234 | 47% |
| Ca–S | 2.901 | 1 | 0.0047 | 0.0058 | 0.0089 | 0.0124 | 0.0180 | 0.0237 | 47% |
| Ca–S | 2.951 | 1 | 0.0054 | 0.0071 | 0.0112 | 0.0159 | 0.0233 | 0.0308 | 40% |
| Ca–S | 2.961 | 1 | 0.0056 | 0.0075 | 0.0120 | 0.0171 | 0.0251 | 0.0331 | 44% |
| Ca–S | 2.971 | 1 | 0.0056 | 0.0080 | 0.0131 | 0.0188 | 0.0275 | 0.0364 | 36% |
| Cl–Cl | 3.337 | 1 | 0.0055 | 0.0075 | 0.0121 | 0.0173 | 0.0253 | 0.0334 | 59% |
| Cl–Cl | 3.348 | 1 | 0.0055 | 0.0073 | 0.0118 | 0.0168 | 0.0245 | 0.0324 | 56% |
| Cl–Cl | 3.482 | 1 | 0.0055 | 0.0071 | 0.0113 | 0.0160 | 0.0234 | 0.0310 | 53% |
| Cl–Cl | 3.492 | 1 | 0.0056 | 0.0072 | 0.0115 | 0.0164 | 0.0240 | 0.0317 | 52% |
| Cl–Cl | 3.539 | 1 | 0.0056 | 0.0075 | 0.0121 | 0.0172 | 0.0252 | 0.0333 | 39% |
| Cl–Cl | 3.657 | 1 | 0.0062 | 0.0084 | 0.0139 | 0.0199 | 0.0292 | 0.0387 | 49% |
| Cl–Cl | 3.661 | 1 | 0.0067 | 0.0098 | 0.0164 | 0.0238 | 0.0350 | 0.0464 | 38% |
| Cl–Cl | 3.682 | 1 | 0.0062 | 0.0085 | 0.0140 | 0.0200 | 0.0294 | 0.0390 | 46% |
| Cl–Cl | 3.702 | 1 | 0.0078 | 0.0130 | 0.0229 | 0.0334 | 0.0495 | 0.0657 | 40% |
| Cl–Cl | 3.702 | 1 | 0.0078 | 0.0128 | 0.0226 | 0.0329 | 0.0487 | 0.0647 | 39% |
| Cl–Cl | 3.716 | 1 | 0.0069 | 0.0101 | 0.0172 | 0.0249 | 0.0367 | 0.0487 | 34% |
| Cl–Cl | 3.730 | 1 | 0.0077 | 0.0129 | 0.0227 | 0.0332 | 0.0492 | 0.0653 | 38% |
| Cl–Cl | 3.739 | 1 | 0.0068 | 0.0100 | 0.0168 | 0.0243 | 0.0358 | 0.0475 | 44% |
| Cl–Cl | 3.758 | 1 | 0.0077 | 0.0129 | 0.0227 | 0.0331 | 0.0491 | 0.0652 | 37% |
| Cl–Cl | 3.766 | 1 | 0.0070 | 0.0105 | 0.0178 | 0.0258 | 0.0381 | 0.0505 | 43% |
| Cl–Cl | 3.871 | 1 | 0.0066 | 0.0103 | 0.0176 | 0.0256 | 0.0377 | 0.0500 | 28% |
| Cl–Cl | 3.891 | 1 | 0.0066 | 0.0105 | 0.0180 | 0.0261 | 0.0386 | 0.0511 | 28% |
| Cl–Cl | 3.917 | 1 | 0.0075 | 0.0121 | 0.0211 | 0.0307 | 0.0454 | 0.0602 | 22% |
| Cl–Cl | 3.940 | 1 | 0.0077 | 0.0129 | 0.0227 | 0.0331 | 0.0490 | 0.0650 | 26% |
| Cl–Cl | 3.947 | 1 | 0.0070 | 0.0112 | 0.0193 | 0.0280 | 0.0414 | 0.0549 | 26% |
| Cl–Cl | 3.956 | 1 | 0.0068 | 0.0106 | 0.0182 | 0.0264 | 0.0390 | 0.0517 | 25% |
| Cl–Cl | 3.961 | 1 | 0.0076 | 0.0124 | 0.0217 | 0.0316 | 0.0468 | 0.0621 | 21% |
| Cl–Cl | 3.968 | 1 | 0.0078 | 0.0130 | 0.0229 | 0.0335 | 0.0496 | 0.0658 | 46% |
| Cl–Cl | 3.979 | 1 | 0.0077 | 0.0128 | 0.0226 | 0.0330 | 0.0489 | 0.0649 | 26% |
| Cl–Cl | 3.980 | 1 | 0.0078 | 0.0133 | 0.0235 | 0.0344 | 0.0509 | 0.0676 | 46% |
| Cl–Cl | 3.983 | 1 | 0.0102 | 0.0204 | 0.0377 | 0.0556 | 0.0828 | 0.1101 | 13% |
| Cl–Cl | 3.986 | 1 | 0.0104 | 0.0211 | 0.0390 | 0.0576 | 0.0858 | 0.1142 | 13% |
| Cl–Cl | 4.023 | 1 | 0.0076 | 0.0124 | 0.0218 | 0.0317 | 0.0470 | 0.0623 | 10% |
| Cl–Cl | 4.032 | 1 | 0.0070 | 0.0111 | 0.0192 | 0.0279 | 0.0413 | 0.0547 | 27% |
| Cl–Cl | 4.036 | 1 | 0.0076 | 0.0126 | 0.0221 | 0.0322 | 0.0477 | 0.0633 | 10% |
| Cl–Cl | 4.040 | 1 | 0.0072 | 0.0117 | 0.0204 | 0.0297 | 0.0440 | 0.0583 | 28% |
| Cl–Cl | 4.113 | 1 | 0.0080 | 0.0140 | 0.0249 | 0.0365 | 0.0541 | 0.0718 | 22% |
| Cl–Cl | 4.121 | 1 | 0.0113 | 0.0247 | 0.0462 | 0.0684 | 0.1020 | 0.1357 | 10% |
| Cl–Cl | 4.136 | 1 | 0.0079 | 0.0133 | 0.0235 | 0.0344 | 0.0509 | 0.0676 | 22% |
| Cl–Cl | 4.152 | 1 | 0.0069 | 0.0113 | 0.0195 | 0.0284 | 0.0419 | 0.0556 | 19% |
| Cl–Cl | 4.158 | 1 | 0.0070 | 0.0115 | 0.0200 | 0.0292 | 0.0431 | 0.0572 | 19% |
| Cl–Cl | 4.160 | 1 | 0.0077 | 0.0127 | 0.0223 | 0.0326 | 0.0482 | 0.0640 | 21% |
| Cl–Cl | 4.178 | 1 | 0.0075 | 0.0119 | 0.0207 | 0.0302 | 0.0447 | 0.0593 | 21% |
| Cl–Cl | 4.216 | 1 | 0.0094 | 0.0170 | 0.0307 | 0.0451 | 0.0671 | 0.0892 | 17% |
| Cl–Cl | 4.220 | 1 | 0.0096 | 0.0178 | 0.0324 | 0.0477 | 0.0709 | 0.0943 | 15% |
| Cl–Cl | 4.259 | 1 | 0.0074 | 0.0122 | 0.0214 | 0.0311 | 0.0461 | 0.0612 | 26% |
| Cl–Cl | 4.265 | 1 | 0.0073 | 0.0120 | 0.0209 | 0.0304 | 0.0450 | 0.0597 | 27% |
| Ca–Cl | 2.673 | 1 | 0.0037 | 0.0040 | 0.0055 | 0.0074 | 0.0105 | 0.0137 | 78% |
| Ca–Cl | 2.678 | 1 | 0.0037 | 0.0041 | 0.0056 | 0.0076 | 0.0108 | 0.0141 | 77% |
| Ca–Cl | 2.683 | 1 | 0.0037 | 0.0041 | 0.0056 | 0.0075 | 0.0107 | 0.0140 | 77% |
| Ca–Cl | 2.685 | 1 | 0.0038 | 0.0041 | 0.0056 | 0.0076 | 0.0108 | 0.0142 | 77% |
| Ca–Cl | 2.709 | 1 | 0.0037 | 0.0041 | 0.0057 | 0.0078 | 0.0111 | 0.0146 | 64% |
| Ca–Cl | 2.710 | 1 | 0.0039 | 0.0043 | 0.0060 | 0.0082 | 0.0117 | 0.0153 | 67% |
| Ca–Cl | 2.713 | 1 | 0.0038 | 0.0043 | 0.0060 | 0.0081 | 0.0116 | 0.0152 | 69% |
| Ca–Cl | 2.715 | 1 | 0.0039 | 0.0043 | 0.0061 | 0.0083 | 0.0119 | 0.0155 | 67% |
| Ca–Cl | 2.717 | 1 | 0.0040 | 0.0045 | 0.0064 | 0.0087 | 0.0125 | 0.0164 | 73% |
| Ca–Cl | 2.719 | 1 | 0.0040 | 0.0045 | 0.0064 | 0.0087 | 0.0125 | 0.0164 | 73% |
| Ca–Cl | 2.723 | 1 | 0.0038 | 0.0043 | 0.0060 | 0.0081 | 0.0116 | 0.0152 | 62% |
| Ca–Cl | 2.728 | 1 | 0.0040 | 0.0044 | 0.0063 | 0.0086 | 0.0123 | 0.0162 | 69% |
| Ca–Cl | 2.748 | 1 | 0.0042 | 0.0048 | 0.0069 | 0.0095 | 0.0137 | 0.0180 | 70% |
| Ca–Cl | 2.751 | 1 | 0.0040 | 0.0048 | 0.0070 | 0.0096 | 0.0139 | 0.0182 | 63% |
| Ca–Cl | 2.752 | 1 | 0.0040 | 0.0047 | 0.0068 | 0.0093 | 0.0134 | 0.0176 | 67% |
| Ca–Cl | 2.753 | 1 | 0.0041 | 0.0047 | 0.0069 | 0.0095 | 0.0137 | 0.0180 | 67% |
| Ca–Cl | 2.757 | 1 | 0.0043 | 0.0049 | 0.0072 | 0.0099 | 0.0143 | 0.0188 | 70% |
| Ca–Cl | 2.764 | 1 | 0.0043 | 0.0050 | 0.0073 | 0.0101 | 0.0145 | 0.0191 | 64% |
| Ca–Cl | 2.764 | 1 | 0.0041 | 0.0049 | 0.0072 | 0.0100 | 0.0144 | 0.0189 | 61% |
| Ca–Cl | 2.772 | 1 | 0.0041 | 0.0048 | 0.0069 | 0.0095 | 0.0137 | 0.0180 | 57% |
| Ca–Cl | 2.772 | 1 | 0.0043 | 0.0051 | 0.0077 | 0.0107 | 0.0154 | 0.0203 | 65% |
| Ca–Cl | 2.776 | 1 | 0.0043 | 0.0051 | 0.0077 | 0.0106 | 0.0154 | 0.0203 | 64% |
| Ca–Cl | 2.778 | 1 | 0.0041 | 0.0049 | 0.0071 | 0.0098 | 0.0141 | 0.0185 | 55% |
| Ca–Cl | 2.782 | 1 | 0.0044 | 0.0052 | 0.0077 | 0.0107 | 0.0154 | 0.0203 | 63% |
| Ca–Cl | 2.794 | 1 | 0.0047 | 0.0056 | 0.0084 | 0.0118 | 0.0171 | 0.0225 | 60% |
| Ca–Cl | 2.802 | 1 | 0.0049 | 0.0059 | 0.0089 | 0.0125 | 0.0182 | 0.0240 | 64% |
| Ca–Cl | 2.802 | 1 | 0.0050 | 0.0060 | 0.0092 | 0.0129 | 0.0188 | 0.0248 | 65% |
| Ca–Cl | 2.809 | 1 | 0.0048 | 0.0058 | 0.0088 | 0.0123 | 0.0179 | 0.0235 | 58% |
| Ca–Cl | 2.853 | 1 | 0.0052 | 0.0064 | 0.0099 | 0.0140 | 0.0205 | 0.0270 | 52% |
| Ca–Cl | 2.854 | 1 | 0.0052 | 0.0065 | 0.0102 | 0.0145 | 0.0211 | 0.0279 | 56% |
| Ca–Cl | 2.859 | 1 | 0.0052 | 0.0064 | 0.0100 | 0.0141 | 0.0205 | 0.0271 | 54% |
| Ca–Cl | 2.870 | 1 | 0.0054 | 0.0069 | 0.0109 | 0.0155 | 0.0227 | 0.0300 | 54% |
| Ca–Cl | 2.935 | 1 | 0.0065 | 0.0092 | 0.0155 | 0.0224 | 0.0330 | 0.0437 | 33% |
| Ca–Cl | 2.949 | 1 | 0.0067 | 0.0098 | 0.0167 | 0.0242 | 0.0357 | 0.0473 | 32% |
| Ca–Cl | 3.004 | 1 | 0.0069 | 0.0106 | 0.0183 | 0.0266 | 0.0393 | 0.0522 | 31% |
| Ca–Cl | 3.012 | 1 | 0.0069 | 0.0107 | 0.0185 | 0.0268 | 0.0397 | 0.0526 | 28% |
| Ca–Cl | 3.083 | 1 | 0.0080 | 0.0135 | 0.0240 | 0.0351 | 0.0520 | 0.0691 | 16% |
| Ca–Cl | 3.134 | 1 | 0.0090 | 0.0164 | 0.0297 | 0.0437 | 0.0650 | 0.0864 | 11% |
| Ca–Cl | 3.241 | 1 | 0.0098 | 0.0189 | 0.0347 | 0.0512 | 0.0762 | 0.1013 | −5% |
| Ca–Cl | 3.303 | 1 | 0.0109 | 0.0228 | 0.0426 | 0.0630 | 0.0939 | 0.1249 | −11% |

Where a shell is narrow, a measurement sees its thermal σ² and the static variance of its lengths added together. By kind, and split at any gap of over 0.2 Å, these are:

| Pair | Contacts in the primitive cell | Mean length (Å) | Static variance (Å²) | Thermal σ² at 20 K (Å²) | At 300 K | Range of lengths (Å) | Range of σ² at 300 K |
| --- | --- | --- | --- | --- | --- | --- | --- |
| Al–O | 36 | 1.802 | 0.0003 | 0.0025 | 0.0029 | 1.770 to 1.826 | 0.0025 to 0.0031 |
| Al–S | 12 | 2.157 | 0.0005 | 0.0022 | 0.0027 | 2.119 to 2.189 | 0.0024 to 0.0030 |
| S–Cl | 4 | 3.372 | 0.0010 | 0.0051 | 0.0154 | 3.333 to 3.403 | 0.0131 to 0.0178 |
| Ca–S | 34 | 2.803 | 0.0074 | 0.0041 | 0.0094 | 2.607 to 2.971 | 0.0047 to 0.0188 |
| Cl–Cl | 42 | 3.900 | 0.0587 | 0.0074 | 0.0311 | 3.337 to 4.265 | 0.0160 to 0.0684 |
| Ca–Cl | 40 | 2.823 | 0.0222 | 0.0050 | 0.0154 | 2.673 to 3.303 | 0.0074 to 0.0630 |

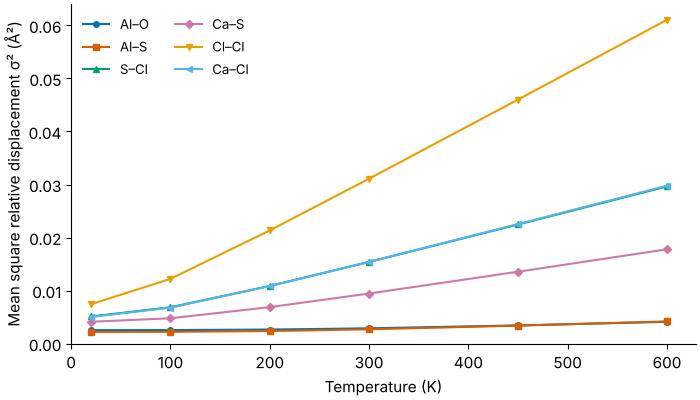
The mean σ² of each kind of near contact in S2. A stiff bond has a small value that rises slowly.

### Pair distribution

Every pair within 13.5 Å adds a Gaussian of variance σ² at its distance. With ρᵢⱼ(r) the pairs of two elements per Å and per atom, each counted from both of its atoms, ρ the atoms per Å³ and w an element's weight, G(r) = Σ wᵢ·wⱼ·ρᵢⱼ(r)/(⟨w⟩²·r) − 4πr·ρ. Here ρ = 1/21.020. For X-rays w is taken as the atomic number, and for neutrons it is the natural element's scattering length in pymatgen's table. At 300 K, in 1/Å²:

| r (Å) | X-rays | neutrons |
| --- | --- | --- |
| 1.20 | −0.72 | −0.72 |
| 1.30 | −0.78 | −0.78 |
| 1.40 | −0.84 | −0.84 |
| 1.50 | −0.90 | −0.90 |
| 1.60 | −0.95 | −0.95 |
| 1.70 | −0.57 | −0.34 |
| 1.80 | 1.18 | 2.34 |
| 1.90 | −0.67 | −0.42 |
| 2.00 | −1.17 | −1.18 |
| 2.10 | −0.47 | −0.96 |
| 2.20 | −0.42 | −0.98 |
| 2.30 | −1.33 | −1.36 |
| 2.40 | −1.43 | −1.43 |
| 2.50 | −1.28 | −1.33 |
| 2.60 | −0.05 | −0.37 |
| 2.70 | 2.17 | 1.70 |
| 2.80 | 2.62 | 2.86 |
| 2.90 | 1.07 | 1.61 |
| 3.00 | 0.19 | 0.11 |
| 3.10 | 0.01 | −0.39 |
| 3.20 | 0.02 | −0.11 |
| 3.30 | −0.11 | 0.05 |
| 3.40 | −0.45 | −0.28 |
| 3.50 | −0.50 | −0.36 |
| 3.60 | −0.10 | 0.05 |
| 3.70 | 0.18 | 0.31 |
| 3.80 | 0.12 | 0.23 |
| 3.90 | 0.09 | 0.19 |
| 4.00 | 0.16 | 0.22 |
| 4.10 | 0.20 | 0.18 |
| 4.20 | 0.30 | 0.07 |
| 4.30 | 0.48 | −0.07 |
| 4.40 | 0.67 | 0.08 |
| 4.50 | 0.56 | 0.25 |
| 4.60 | −0.13 | −0.35 |
| 4.70 | −0.62 | −0.76 |
| 4.80 | −0.41 | −0.31 |
| 4.90 | −0.04 | 0.11 |
| 5.00 | −0.22 | −0.33 |
| 5.10 | −0.66 | −0.92 |
| 5.20 | −0.72 | −0.94 |
| 5.30 | −0.29 | −0.47 |
| 5.40 | 0.31 | 0.19 |
| 5.50 | 0.46 | 0.59 |
| 5.60 | 0.25 | 0.64 |
| 5.70 | 0.23 | 0.56 |
| 5.80 | 0.35 | 0.29 |
| 5.90 | 0.37 | 0.13 |
| 6.00 | 0.08 | −0.10 |
| 6.10 | −0.14 | −0.35 |
| 6.20 | −0.15 | −0.41 |
| 6.30 | −0.12 | −0.39 |
| 6.40 | −0.06 | −0.28 |
| 6.50 | −0.05 | −0.14 |
| 6.60 | −0.17 | −0.07 |
| 6.70 | −0.30 | −0.10 |
| 6.80 | −0.27 | −0.10 |
| 6.90 | −0.09 | 0.08 |
| 7.00 | 0.05 | 0.25 |
| 7.10 | 0.14 | 0.42 |
| 7.20 | 0.27 | 0.71 |
| 7.30 | 0.49 | 1.07 |
| 7.40 | 0.58 | 1.27 |
| 7.50 | 0.33 | 0.97 |
| 7.60 | 0.08 | 0.33 |
| 7.70 | −0.10 | −0.24 |
| 7.80 | −0.25 | −0.56 |
| 7.90 | −0.23 | −0.65 |
| 8.00 | −0.06 | −0.59 |

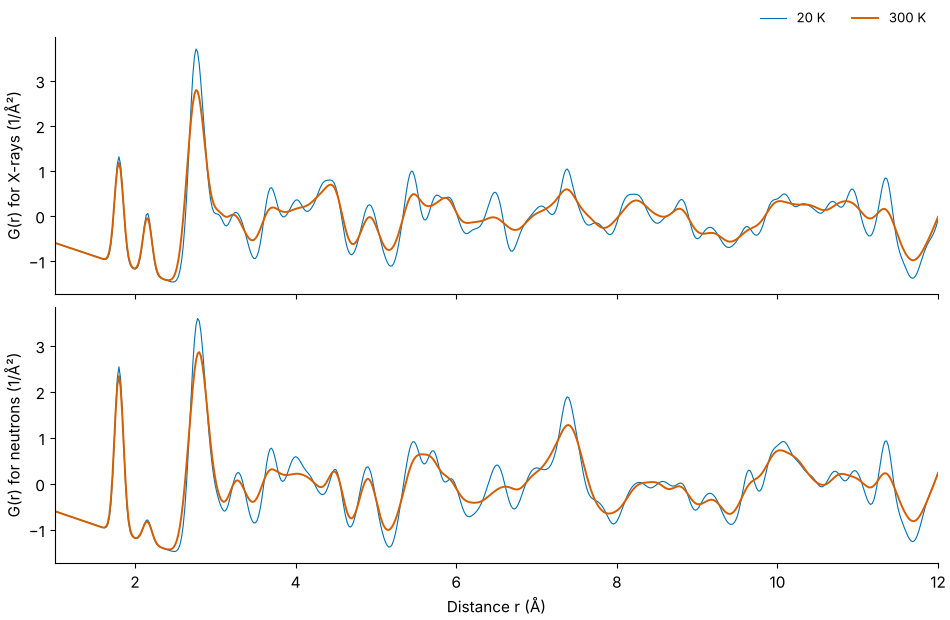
The reduced pair distribution function of S2 at 20 and 300 K, weighted for X-rays and for neutrons. The peaks' widths come from harmonic vibration alone, with no instrument's blur.

### Kinetic energies and isotopes

An atom's kinetic energy K is half of its share of every mode's energy, and its mean force constant is its mass times its mean square angular frequency. K exceeds the classical 3kT/2 by an amount that, when hot, goes as the force constant over the mass, so among one element's sites the stiffest draws the heavy isotopes most. Modes too soft to count elsewhere are given their classical energy here. For a nominal isotope one unit heavier than the element's mean mass m, whether or not it has one, ln β = (K/kT − 3/2)/(m + 1), to first order in the mass. For the first site below at 300 K that is (59.584/25.852 − 1.5)/(16.00 + 1) = 47.35×10⁻³. Between two phases at equilibrium the difference of their 1000 ln β is the vibrational part of the fractionation, per thousand. In the heaviest elements the nucleus's size matters more.

| Element | Atoms | Nearest neighbour (Å) | K at 20 K (meV) | K at 300 K | K at 600 K | Force constant (N/m) | 1000 ln β at 300 K | At 600 K |
| --- | --- | --- | --- | --- | --- | --- | --- | --- |
| O | 1 | 1.779 | 48.772 | 59.584 | 89.176 | 308 | 47.35 | 13.22 |
| O | 1 | 1.783 | 47.811 | 58.942 | 88.796 | 298 | 45.88 | 12.79 |
| O | 1 | 1.775 | 48.411 | 59.291 | 88.993 | 303 | 46.68 | 13.01 |
| O | 1 | 1.813 | 46.839 | 58.098 | 88.265 | 283 | 43.96 | 12.18 |
| O | 1 | 1.788 | 48.169 | 59.311 | 89.037 | 304 | 46.72 | 13.06 |
| O | 1 | 1.783 | 48.642 | 59.712 | 89.296 | 312 | 47.64 | 13.36 |
| O | 1 | 1.777 | 48.710 | 59.872 | 89.410 | 315 | 48.00 | 13.49 |
| O | 1 | 1.807 | 47.173 | 58.276 | 88.365 | 285 | 44.37 | 12.30 |
| O | 1 | 1.800 | 47.160 | 58.483 | 88.516 | 290 | 44.84 | 12.47 |
| O | 1 | 1.812 | 47.189 | 58.285 | 88.374 | 286 | 44.39 | 12.31 |
| O | 1 | 1.799 | 46.936 | 58.160 | 88.301 | 284 | 44.10 | 12.23 |
| O | 1 | 1.770 | 49.466 | 60.399 | 89.736 | 324 | 49.20 | 13.86 |
| Al | 1 | 1.775 | 39.916 | 53.507 | 85.576 | 355 | 20.36 | 5.54 |
| Al | 1 | 1.777 | 40.290 | 53.757 | 85.721 | 361 | 20.71 | 5.64 |
| Al | 1 | 1.812 | 38.677 | 52.638 | 85.060 | 331 | 19.16 | 5.19 |
| Al | 1 | 1.799 | 39.158 | 52.926 | 85.225 | 338 | 19.56 | 5.30 |
| Al | 1 | 1.795 | 40.636 | 54.185 | 85.987 | 373 | 21.30 | 5.83 |
| Al | 1 | 1.779 | 40.105 | 53.629 | 85.645 | 358 | 20.53 | 5.59 |
| Al | 1 | 1.775 | 41.398 | 54.597 | 86.229 | 385 | 21.87 | 6.00 |
| Al | 1 | 1.807 | 38.665 | 52.633 | 85.060 | 331 | 19.15 | 5.19 |
| Al | 1 | 1.790 | 40.423 | 53.829 | 85.760 | 363 | 20.81 | 5.67 |
| Al | 1 | 1.788 | 40.557 | 54.129 | 85.955 | 372 | 21.22 | 5.81 |
| Al | 1 | 1.795 | 39.505 | 53.168 | 85.368 | 345 | 19.89 | 5.40 |
| Al | 1 | 1.770 | 41.630 | 54.788 | 86.344 | 390 | 22.13 | 6.07 |
| S | 1 | 2.169 | 23.011 | 44.145 | 80.350 | 144 | 6.28 | 1.63 |
| S | 1 | 2.163 | 23.033 | 44.247 | 80.409 | 147 | 6.40 | 1.67 |
| S | 1 | 2.173 | 23.181 | 44.169 | 80.359 | 145 | 6.31 | 1.64 |
| S | 1 | 2.181 | 22.866 | 44.041 | 80.291 | 141 | 6.16 | 1.60 |
| S | 1 | 2.151 | 22.757 | 44.238 | 80.413 | 148 | 6.39 | 1.67 |
| S | 1 | 2.120 | 23.330 | 44.798 | 80.727 | 164 | 7.04 | 1.86 |
| S | 1 | 2.189 | 20.601 | 43.260 | 79.884 | 120 | 5.24 | 1.36 |
| S | 1 | 2.147 | 23.384 | 44.561 | 80.588 | 157 | 6.77 | 1.77 |
| S | 1 | 2.119 | 23.564 | 44.862 | 80.761 | 166 | 7.12 | 1.88 |
| S | 1 | 2.157 | 22.119 | 44.013 | 80.295 | 142 | 6.13 | 1.60 |
| S | 1 | 2.136 | 23.947 | 44.815 | 80.725 | 164 | 7.06 | 1.85 |
| S | 1 | 2.173 | 21.556 | 43.609 | 80.069 | 130 | 5.65 | 1.47 |
| Cl | 1 | 2.713 | 13.544 | 40.757 | 78.560 | 57 | 2.10 | 0.53 |
| Cl | 1 | 2.683 | 14.332 | 40.792 | 78.575 | 58 | 2.14 | 0.54 |
| Cl | 1 | 2.710 | 13.511 | 40.733 | 78.547 | 56 | 2.07 | 0.53 |
| Cl | 1 | 2.753 | 14.081 | 40.824 | 78.593 | 59 | 2.17 | 0.55 |
| Cl | 1 | 2.685 | 14.327 | 40.787 | 78.573 | 57 | 2.13 | 0.54 |
| Cl | 1 | 2.752 | 14.126 | 40.814 | 78.587 | 58 | 2.16 | 0.55 |
| Cl | 1 | 2.673 | 13.089 | 40.568 | 78.463 | 51 | 1.90 | 0.48 |
| Cl | 1 | 2.719 | 13.804 | 40.606 | 78.480 | 52 | 1.94 | 0.49 |
| Cl | 1 | 2.717 | 13.853 | 40.620 | 78.487 | 53 | 1.96 | 0.49 |
| Cl | 1 | 2.678 | 13.126 | 40.571 | 78.464 | 51 | 1.90 | 0.48 |
| Cl | 1 | 2.723 | 13.727 | 40.694 | 78.527 | 55 | 2.03 | 0.52 |
| Cl | 1 | 2.709 | 13.790 | 40.741 | 78.552 | 56 | 2.08 | 0.53 |
| Ca | 1 | 2.719 | 16.095 | 41.407 | 78.893 | 85 | 2.48 | 0.63 |
| Ca | 1 | 2.743 | 17.226 | 41.714 | 79.051 | 96 | 2.76 | 0.70 |
| Ca | 1 | 2.678 | 17.601 | 41.829 | 79.108 | 99 | 2.87 | 0.73 |
| Ca | 1 | 2.673 | 17.661 | 41.854 | 79.121 | 100 | 2.90 | 0.74 |
| Ca | 1 | 2.633 | 17.774 | 41.979 | 79.191 | 105 | 3.01 | 0.77 |
| Ca | 1 | 2.722 | 15.773 | 41.283 | 78.830 | 81 | 2.36 | 0.60 |
| Ca | 1 | 2.709 | 17.100 | 41.699 | 79.044 | 95 | 2.75 | 0.70 |
| Ca | 1 | 2.717 | 16.048 | 41.396 | 78.888 | 85 | 2.47 | 0.63 |
| Ca | 1 | 2.706 | 15.641 | 41.274 | 78.826 | 81 | 2.35 | 0.60 |
| Ca | 1 | 2.607 | 17.653 | 41.986 | 79.197 | 105 | 3.02 | 0.77 |
| Ca | 1 | 2.757 | 16.996 | 41.616 | 79.000 | 92 | 2.67 | 0.68 |
| Ca | 1 | 2.695 | 16.911 | 41.665 | 79.027 | 94 | 2.72 | 0.69 |

## Limits

As a test, six supercells were drawn from the harmonic phonons' own distribution of displacements, with zero-point motion. This is the rms force that the harmonic constants miss in them, as a share of the whole, at the first of 100, 300 and 600 K where it passes 40%. The test's supercell is smaller than the phonons', and has harmonic constants of its own. A large share need not shift an element's mean frequency much.

| T (K) | All atoms of S2 | O | Al | S | Cl | Ca |
| --- | --- | --- | --- | --- | --- | --- |
| 600 | 30% | 24% | 27% | 29% | 44% | 41% |

The motion is harmonic, so the peaks are symmetric. These values have no error bar of their own. For Cl in S2 44% of the rms force isn't harmonic at 600 K, so that element's motion is rough from there. No separate long-range electric term is added to the phonons, so the splitting of longitudinal from transverse optical modes is missing at Γ and rough near it. A shell ends at the widest gap in its distances that begins within 1.35 times the shortest. For loose contacts a small change of structure can move that end far, so their counts and means can't be compared between polymorphs. The S–Cl contacts stop at 3.403 Å, and the next is at 3.606 Å. The Cl–Cl contacts stop at 4.265 Å, and the next is at 4.456 Å.
